# The melt: density, structure, diffusion and viscosity: TaVAu2O6, polymorph F2

The nominal charges in TaVAu2O6 are Ta +5, V +5, Au +1 and O -2.

Classical molecular dynamics of the melt in a learned interatomic potential, with diffusion from mean squared displacements and viscosity from the Green–Kubo relation. A melt has no memory of a polymorph, so this holds for the composition. The box holds 360 atoms for 82 ps, so the melt cannot part into two liquids or lose a gas as a real one might, and diffusion in so small a box is somewhat too slow. The nuclei are classical, and the potential has no explicit electrons.

A box of 360 atoms was melted at 2360 K and drawn out into a cube. Copies were run at 1.05, 1.2 and 1.35 times 1690 K, from which a slab of polymorph F2 showed signs of melting beside its melt in the runs on the crystal. The melting point may lie well below that. Each settled for 12 ps and was measured for 20 ps at zero pressure, and then ran for 50 ps at its mean volume with a weak thermostat. The time step was 2 fs.

A run is left out if it swelled to over 2.5 times the volume of the crystal at rest, as when something boils off, or if its volume drifted steadily by over 6% from the first three tenths of the measured stretch to the last three. So is any run hotter than one that swelled.

| T (K) | Volume over the crystal's | Drift (%) | Kept |
| --- | --- | --- | --- |
| 1770 | 1.30 ± 0.03 | 5.6 | yes |
| 2030 | 1.33 ± 0.01 | 1.1 | yes |
| 2280 | 1.36 ± 0.01 | 0.5 | yes |

At 1770 K the volume still changed by over 3%, so the values there are rough.

## Density and heat capacity

The enthalpy is measured from the crystal at rest, whose volume is 13.23 Å³ per atom. Errors are from five blocks, and are doubled, since a melt's blocks are correlated. The density is 1.66054 × 72.182/V, where 72.182 is the mean atomic mass.

| T set (K) | T found (K) | Enthalpy (meV/atom) | V (Å³/atom) | Density (g/cm³) |
| --- | --- | --- | --- | --- |
| 1770 | 1795 | 644.4 ± 11.3 | 17.19 ± 0.41 | 6.973 ± 0.167 |
| 2030 | 2042 | 729.7 ± 12.8 | 17.64 ± 0.12 | 6.796 ± 0.046 |
| 2280 | 2253 | 810.9 ± 11.5 | 17.94 ± 0.05 | 6.680 ± 0.018 |

A melt that is still settling, or boiling, shows a drift. These are successive tenths of each measured stretch, as the enthalpy and V.

| Tenth | 1770 K | 2030 K | 2280 K |
| --- | --- | --- | --- |
| 1 | 629.2, 16.36 | 769.4, 17.48 | 837.8, 18.00 |
| 2 | 632.5, 16.72 | 734.8, 17.46 | 787.2, 18.00 |
| 3 | 626.6, 17.02 | 725.3, 17.46 | 816.7, 17.82 |
| 4 | 642.0, 16.82 | 731.8, 17.64 | 816.7, 18.02 |
| 5 | 648.8, 17.30 | 741.9, 17.60 | 805.5, 17.95 |
| 6 | 650.8, 17.39 | 722.7, 17.90 | 794.8, 17.77 |
| 7 | 665.5, 17.37 | 717.3, 17.85 | 802.7, 17.76 |
| 8 | 659.1, 17.47 | 711.5, 17.73 | 791.0, 18.15 |
| 9 | 658.3, 17.81 | 716.5, 17.76 | 818.3, 17.90 |
| 10 | 630.9, 17.62 | 726.1, 17.49 | 838.7, 18.05 |

A straight line's slope is Σ (T − T̄) y / Σ (T − T̄)², with the temperatures found, and its error is from the points' errors or their scatter, whichever is larger. With y = ln V the expansion is 9.89/105098 = 94 ± 54 × 10⁻⁶/K, and with y the enthalpy the heat capacity is 38167/105098 = 0.3632 meV/K per atom, or 4.21 ± 0.41 k.

## Structure

g(r) is the density of one element's atoms at a distance r from another's, over their mean density. It was gathered in steps of 0.05 Å, and is printed in steps of 0.1 Å from the first that isn't empty.

At 1770 K:

| r (Å) | O–O | O–V | O–Ta | O–Au | V–V | V–Ta | V–Au | Ta–Ta | Ta–Au | Au–Au |
| --- | --- | --- | --- | --- | --- | --- | --- | --- | --- | --- |
| 1.15 | 0.28 | 0 | 0 | 0 | 0 | 0 | 0 | 0 | 0 | 0 |
| 1.25 | 0.39 | 0 | 0 | 0 | 0 | 0 | 0 | 0 | 0 | 0 |
| 1.35 | 0.02 | 0 | 0 | 0 | 0 | 0 | 0 | 0 | 0 | 0 |
| 1.45 | 0 | 0.16 | 0 | 0 | 0 | 0 | 0 | 0 | 0 | 0 |
| 1.55 | 0 | 3.34 | 0 | 0 | 0 | 0 | 0 | 0 | 0 | 0 |
| 1.65 | 0 | 8.43 | 0.34 | 0 | 0 | 0 | 0 | 0 | 0 | 0 |
| 1.75 | 0 | 8.67 | 3.71 | 0.04 | 0 | 0 | 0 | 0 | 0 | 0 |
| 1.85 | 0 | 5.55 | 8.54 | 0.43 | 0 | 0 | 0 | 0 | 0 | 0 |
| 1.95 | 0 | 2.48 | 8.09 | 1.23 | 0 | 0 | 0 | 0 | 0 | 0 |
| 2.05 | 0.01 | 0.98 | 4.85 | 1.51 | 0 | 0 | 0 | 0 | 0 | 0 |
| 2.15 | 0.06 | 0.42 | 2.54 | 1.13 | 0 | 0 | 0 | 0 | 0 | 0 |
| 2.25 | 0.21 | 0.21 | 1.30 | 0.77 | 0 | 0 | 0 | 0 | 0 | 0.02 |
| 2.35 | 0.54 | 0.12 | 0.71 | 0.55 | 0 | 0 | 0 | 0 | 0 | 0.26 |
| 2.45 | 1.07 | 0.13 | 0.37 | 0.46 | 0 | 0 | 0.03 | 0 | 0.01 | 1.60 |
| 2.55 | 1.73 | 0.12 | 0.26 | 0.44 | 0.01 | 0 | 0.07 | 0 | 0.02 | 4.22 |
| 2.65 | 2.28 | 0.12 | 0.20 | 0.44 | 0.03 | 0.02 | 0.19 | 0 | 0.05 | 5.90 |
| 2.75 | 2.57 | 0.16 | 0.19 | 0.44 | 0.18 | 0.12 | 0.29 | 0.02 | 0.07 | 6.26 |
| 2.85 | 2.47 | 0.21 | 0.14 | 0.48 | 0.33 | 0.28 | 0.47 | 0.08 | 0.15 | 5.66 |
| 2.95 | 2.25 | 0.28 | 0.20 | 0.53 | 0.63 | 0.60 | 0.57 | 0.40 | 0.27 | 4.58 |
| 3.05 | 1.80 | 0.37 | 0.21 | 0.56 | 0.80 | 0.84 | 0.68 | 0.87 | 0.34 | 3.78 |
| 3.15 | 1.44 | 0.51 | 0.27 | 0.58 | 1.15 | 1.20 | 0.82 | 1.13 | 0.45 | 3.09 |
| 3.25 | 1.16 | 0.58 | 0.36 | 0.60 | 1.48 | 1.82 | 0.97 | 1.55 | 0.55 | 2.38 |
| 3.35 | 0.98 | 0.74 | 0.47 | 0.62 | 1.57 | 2.63 | 1.08 | 1.96 | 0.73 | 2.13 |
| 3.45 | 0.86 | 0.88 | 0.59 | 0.66 | 1.52 | 3.40 | 1.11 | 2.30 | 0.78 | 1.88 |
| 3.55 | 0.80 | 0.95 | 0.73 | 0.66 | 1.20 | 3.59 | 1.13 | 3.17 | 0.85 | 1.64 |
| 3.65 | 0.80 | 1.06 | 0.86 | 0.68 | 0.83 | 3.34 | 1.05 | 3.88 | 0.89 | 1.52 |
| 3.75 | 0.83 | 1.15 | 1.00 | 0.69 | 0.64 | 2.32 | 0.91 | 3.97 | 0.90 | 1.45 |
| 3.85 | 0.86 | 1.27 | 1.17 | 0.73 | 0.62 | 1.32 | 0.81 | 3.24 | 0.76 | 1.44 |
| 3.95 | 0.89 | 1.32 | 1.33 | 0.72 | 0.59 | 0.86 | 0.76 | 1.97 | 0.70 | 1.30 |
| 4.05 | 0.88 | 1.39 | 1.40 | 0.74 | 0.76 | 0.66 | 0.73 | 1.04 | 0.62 | 1.36 |
| 4.15 | 0.83 | 1.43 | 1.50 | 0.76 | 0.72 | 0.61 | 0.71 | 0.53 | 0.58 | 1.39 |
| 4.25 | 0.83 | 1.48 | 1.58 | 0.81 | 0.82 | 0.63 | 0.66 | 0.39 | 0.57 | 1.38 |
| 4.35 | 0.82 | 1.45 | 1.64 | 0.85 | 1.13 | 0.68 | 0.70 | 0.42 | 0.54 | 1.48 |
| 4.45 | 0.85 | 1.42 | 1.67 | 0.87 | 0.99 | 0.75 | 0.69 | 0.39 | 0.60 | 1.45 |
| 4.55 | 0.89 | 1.31 | 1.72 | 0.91 | 1.11 | 0.82 | 0.72 | 0.49 | 0.61 | 1.59 |
| 4.65 | 0.93 | 1.23 | 1.59 | 0.92 | 1.14 | 0.85 | 0.68 | 0.50 | 0.57 | 1.63 |
| 4.75 | 0.99 | 1.14 | 1.46 | 0.91 | 1.23 | 0.98 | 0.71 | 0.59 | 0.60 | 1.73 |
| 4.85 | 1.04 | 1.05 | 1.32 | 0.89 | 1.20 | 0.93 | 0.73 | 0.66 | 0.64 | 1.77 |
| 4.95 | 1.12 | 0.98 | 1.17 | 0.87 | 1.17 | 1.03 | 0.73 | 0.72 | 0.63 | 1.94 |
| 5.05 | 1.17 | 0.99 | 1.04 | 0.83 | 1.21 | 0.98 | 0.77 | 0.81 | 0.67 | 1.91 |
| 5.15 | 1.22 | 0.95 | 0.93 | 0.85 | 1.29 | 1.11 | 0.73 | 0.86 | 0.67 | 1.90 |
| 5.25 | 1.23 | 0.94 | 0.89 | 0.83 | 1.19 | 1.14 | 0.79 | 0.96 | 0.70 | 1.90 |
| 5.35 | 1.24 | 0.96 | 0.88 | 0.80 | 1.17 | 1.14 | 0.80 | 1.06 | 0.75 | 1.88 |
| 5.45 | 1.21 | 0.97 | 0.86 | 0.81 | 1.17 | 1.16 | 0.79 | 1.03 | 0.76 | 1.78 |
| 5.55 | 1.20 | 0.96 | 0.88 | 0.82 | 1.09 | 1.15 | 0.83 | 1.17 | 0.77 | 1.74 |
| 5.65 | 1.15 | 0.99 | 0.88 | 0.82 | 1.05 | 1.20 | 0.85 | 1.22 | 0.80 | 1.62 |
| 5.75 | 1.12 | 0.94 | 0.84 | 0.84 | 1.17 | 1.20 | 0.91 | 1.14 | 0.83 | 1.56 |
| 5.85 | 1.08 | 0.96 | 0.86 | 0.84 | 1.03 | 1.24 | 0.88 | 1.23 | 0.92 | 1.44 |
| 5.95 | 1.03 | 0.97 | 0.90 | 0.84 | 1.07 | 1.18 | 0.88 | 1.11 | 0.91 | 1.34 |

At 2030 K:

| r (Å) | O–O | O–V | O–Ta | O–Au | V–V | V–Ta | V–Au | Ta–Ta | Ta–Au | Au–Au |
| --- | --- | --- | --- | --- | --- | --- | --- | --- | --- | --- |
| 1.15 | 0.37 | 0 | 0 | 0 | 0 | 0 | 0 | 0 | 0 | 0 |
| 1.25 | 0.48 | 0 | 0 | 0 | 0 | 0 | 0 | 0 | 0 | 0 |
| 1.35 | 0.07 | 0 | 0 | 0 | 0 | 0 | 0 | 0 | 0 | 0 |
| 1.45 | 0.01 | 0.28 | 0 | 0 | 0 | 0 | 0 | 0 | 0 | 0 |
| 1.55 | 0 | 3.53 | 0 | 0 | 0 | 0 | 0 | 0 | 0 | 0 |
| 1.65 | 0 | 8.29 | 0.48 | 0 | 0 | 0 | 0 | 0 | 0 | 0 |
| 1.75 | 0 | 8.37 | 4.04 | 0.03 | 0 | 0 | 0 | 0 | 0 | 0 |
| 1.85 | 0 | 5.53 | 8.45 | 0.35 | 0 | 0 | 0 | 0 | 0 | 0 |
| 1.95 | 0 | 2.74 | 7.99 | 0.94 | 0 | 0 | 0 | 0 | 0 | 0 |
| 2.05 | 0.02 | 1.26 | 4.88 | 1.21 | 0 | 0 | 0 | 0 | 0 | 0 |
| 2.15 | 0.08 | 0.52 | 2.62 | 1.03 | 0 | 0 | 0 | 0 | 0 | 0 |
| 2.25 | 0.25 | 0.32 | 1.34 | 0.77 | 0 | 0 | 0 | 0 | 0 | 0.02 |
| 2.35 | 0.59 | 0.17 | 0.68 | 0.61 | 0 | 0 | 0 | 0 | 0 | 0.38 |
| 2.45 | 1.13 | 0.14 | 0.40 | 0.49 | 0 | 0 | 0.01 | 0 | 0 | 1.94 |
| 2.55 | 1.77 | 0.14 | 0.27 | 0.45 | 0.03 | 0 | 0.09 | 0 | 0.01 | 4.69 |
| 2.65 | 2.25 | 0.15 | 0.21 | 0.44 | 0.12 | 0.04 | 0.18 | 0 | 0.04 | 6.45 |
| 2.75 | 2.46 | 0.18 | 0.18 | 0.45 | 0.23 | 0.21 | 0.31 | 0.07 | 0.08 | 6.47 |
| 2.85 | 2.40 | 0.21 | 0.20 | 0.48 | 0.40 | 0.47 | 0.42 | 0.14 | 0.13 | 6.11 |
| 2.95 | 2.17 | 0.26 | 0.20 | 0.51 | 0.66 | 0.77 | 0.55 | 0.63 | 0.25 | 4.79 |
| 3.05 | 1.80 | 0.37 | 0.25 | 0.51 | 0.90 | 0.86 | 0.76 | 1.35 | 0.29 | 3.82 |
| 3.15 | 1.48 | 0.47 | 0.33 | 0.55 | 1.42 | 1.30 | 0.86 | 1.60 | 0.41 | 3.10 |
| 3.25 | 1.24 | 0.59 | 0.42 | 0.56 | 1.54 | 1.69 | 0.90 | 1.75 | 0.46 | 2.61 |
| 3.35 | 1.02 | 0.71 | 0.51 | 0.59 | 1.80 | 2.37 | 1.04 | 2.15 | 0.55 | 2.15 |
| 3.45 | 0.91 | 0.83 | 0.63 | 0.60 | 1.82 | 3.01 | 0.97 | 2.64 | 0.63 | 2.01 |
| 3.55 | 0.86 | 0.96 | 0.76 | 0.62 | 1.29 | 3.34 | 1.06 | 3.49 | 0.68 | 1.89 |
| 3.65 | 0.84 | 1.03 | 0.91 | 0.64 | 1.16 | 3.06 | 1.01 | 4.20 | 0.75 | 1.64 |
| 3.75 | 0.85 | 1.11 | 1.07 | 0.62 | 0.73 | 2.11 | 0.98 | 4.41 | 0.73 | 1.61 |
| 3.85 | 0.86 | 1.24 | 1.25 | 0.65 | 0.63 | 1.22 | 0.95 | 3.18 | 0.62 | 1.54 |
| 3.95 | 0.89 | 1.28 | 1.31 | 0.69 | 0.59 | 0.84 | 0.81 | 2.00 | 0.52 | 1.51 |
| 4.05 | 0.86 | 1.39 | 1.44 | 0.69 | 0.71 | 0.61 | 0.78 | 1.02 | 0.46 | 1.48 |
| 4.15 | 0.85 | 1.42 | 1.54 | 0.73 | 0.76 | 0.55 | 0.77 | 0.61 | 0.52 | 1.49 |
| 4.25 | 0.82 | 1.45 | 1.61 | 0.75 | 0.81 | 0.67 | 0.71 | 0.45 | 0.41 | 1.50 |
| 4.35 | 0.84 | 1.46 | 1.67 | 0.79 | 0.81 | 0.70 | 0.69 | 0.52 | 0.43 | 1.54 |
| 4.45 | 0.85 | 1.40 | 1.69 | 0.82 | 0.88 | 0.70 | 0.71 | 0.50 | 0.40 | 1.60 |
| 4.55 | 0.90 | 1.31 | 1.68 | 0.85 | 0.94 | 0.80 | 0.75 | 0.54 | 0.42 | 1.64 |
| 4.65 | 0.95 | 1.25 | 1.61 | 0.88 | 0.98 | 0.89 | 0.72 | 0.61 | 0.46 | 1.83 |
| 4.75 | 1.01 | 1.17 | 1.47 | 0.88 | 1.06 | 0.97 | 0.72 | 0.71 | 0.47 | 1.87 |
| 4.85 | 1.07 | 1.07 | 1.33 | 0.86 | 1.18 | 1.04 | 0.74 | 0.82 | 0.49 | 1.96 |
| 4.95 | 1.13 | 1.00 | 1.21 | 0.83 | 1.15 | 1.01 | 0.77 | 0.81 | 0.49 | 2.01 |
| 5.05 | 1.19 | 0.99 | 1.08 | 0.82 | 1.18 | 1.11 | 0.81 | 1.02 | 0.51 | 2.03 |
| 5.15 | 1.21 | 0.94 | 1.00 | 0.81 | 1.17 | 1.14 | 0.79 | 1.01 | 0.56 | 2.13 |
| 5.25 | 1.24 | 0.91 | 0.96 | 0.80 | 1.13 | 1.10 | 0.83 | 1.09 | 0.57 | 2.07 |
| 5.35 | 1.24 | 0.92 | 0.92 | 0.79 | 1.13 | 1.20 | 0.84 | 1.05 | 0.61 | 2.05 |
| 5.45 | 1.21 | 0.95 | 0.90 | 0.79 | 1.15 | 1.15 | 0.89 | 1.19 | 0.62 | 1.91 |
| 5.55 | 1.20 | 0.94 | 0.92 | 0.78 | 1.14 | 1.12 | 0.91 | 1.20 | 0.61 | 1.82 |
| 5.65 | 1.15 | 0.93 | 0.90 | 0.79 | 1.21 | 1.22 | 0.88 | 1.26 | 0.68 | 1.78 |
| 5.75 | 1.13 | 0.93 | 0.90 | 0.80 | 1.16 | 1.17 | 0.92 | 1.32 | 0.70 | 1.59 |
| 5.85 | 1.09 | 0.93 | 0.91 | 0.83 | 1.01 | 1.20 | 0.93 | 1.29 | 0.71 | 1.58 |
| 5.95 | 1.07 | 0.96 | 0.89 | 0.81 | 1.03 | 1.22 | 0.95 | 1.25 | 0.74 | 1.45 |

At 2280 K:

| r (Å) | O–O | O–V | O–Ta | O–Au | V–V | V–Ta | V–Au | Ta–Ta | Ta–Au | Au–Au |
| --- | --- | --- | --- | --- | --- | --- | --- | --- | --- | --- |
| 1.15 | 0.45 | 0 | 0 | 0 | 0 | 0 | 0 | 0 | 0 | 0 |
| 1.25 | 0.65 | 0 | 0 | 0 | 0 | 0 | 0 | 0 | 0 | 0 |
| 1.35 | 0.11 | 0 | 0 | 0 | 0 | 0 | 0 | 0 | 0 | 0 |
| 1.45 | 0.01 | 0.40 | 0 | 0 | 0 | 0 | 0 | 0 | 0 | 0 |
| 1.55 | 0.01 | 3.88 | 0.01 | 0 | 0 | 0 | 0 | 0 | 0 | 0 |
| 1.65 | 0 | 8.07 | 0.67 | 0 | 0 | 0 | 0 | 0 | 0 | 0 |
| 1.75 | 0 | 8.06 | 4.52 | 0.02 | 0 | 0 | 0 | 0 | 0 | 0 |
| 1.85 | 0 | 5.34 | 8.21 | 0.25 | 0 | 0 | 0 | 0 | 0 | 0 |
| 1.95 | 0.01 | 2.94 | 7.44 | 0.71 | 0 | 0 | 0 | 0 | 0 | 0 |
| 2.05 | 0.03 | 1.39 | 4.72 | 0.93 | 0 | 0 | 0 | 0 | 0 | 0 |
| 2.15 | 0.11 | 0.69 | 2.55 | 0.91 | 0 | 0 | 0 | 0 | 0 | 0 |
| 2.25 | 0.30 | 0.38 | 1.35 | 0.72 | 0 | 0 | 0 | 0 | 0 | 0.07 |
| 2.35 | 0.70 | 0.24 | 0.78 | 0.59 | 0 | 0 | 0.02 | 0 | 0 | 0.63 |
| 2.45 | 1.20 | 0.19 | 0.47 | 0.51 | 0.01 | 0 | 0.02 | 0 | 0 | 2.49 |
| 2.55 | 1.75 | 0.19 | 0.33 | 0.48 | 0.06 | 0.01 | 0.10 | 0 | 0.02 | 5.14 |
| 2.65 | 2.18 | 0.19 | 0.25 | 0.44 | 0.17 | 0.06 | 0.18 | 0 | 0.06 | 6.49 |
| 2.75 | 2.38 | 0.21 | 0.24 | 0.48 | 0.38 | 0.16 | 0.28 | 0.02 | 0.10 | 6.70 |
| 2.85 | 2.33 | 0.26 | 0.27 | 0.48 | 0.55 | 0.47 | 0.38 | 0.26 | 0.18 | 5.99 |
| 2.95 | 2.16 | 0.31 | 0.27 | 0.48 | 0.96 | 0.67 | 0.45 | 0.77 | 0.24 | 4.83 |
| 3.05 | 1.85 | 0.41 | 0.30 | 0.51 | 1.34 | 0.99 | 0.60 | 1.18 | 0.37 | 3.93 |
| 3.15 | 1.53 | 0.48 | 0.39 | 0.52 | 1.74 | 1.23 | 0.72 | 1.54 | 0.39 | 3.34 |
| 3.25 | 1.28 | 0.59 | 0.46 | 0.54 | 2.14 | 1.67 | 0.80 | 2.11 | 0.51 | 2.64 |
| 3.35 | 1.10 | 0.72 | 0.59 | 0.57 | 2.58 | 2.14 | 0.83 | 2.18 | 0.54 | 2.43 |
| 3.45 | 0.97 | 0.84 | 0.70 | 0.56 | 1.99 | 2.67 | 0.99 | 3.07 | 0.69 | 1.93 |
| 3.55 | 0.89 | 0.97 | 0.83 | 0.58 | 1.89 | 2.76 | 1.00 | 3.63 | 0.71 | 1.73 |
| 3.65 | 0.86 | 1.07 | 0.95 | 0.62 | 1.43 | 2.61 | 0.96 | 4.51 | 0.66 | 1.77 |
| 3.75 | 0.83 | 1.15 | 1.10 | 0.61 | 0.84 | 1.93 | 0.91 | 4.08 | 0.74 | 1.66 |
| 3.85 | 0.86 | 1.21 | 1.22 | 0.63 | 0.72 | 1.21 | 0.84 | 3.24 | 0.64 | 1.53 |
| 3.95 | 0.88 | 1.34 | 1.31 | 0.65 | 0.65 | 0.85 | 0.82 | 2.14 | 0.61 | 1.57 |
| 4.05 | 0.85 | 1.33 | 1.43 | 0.65 | 0.67 | 0.65 | 0.73 | 1.27 | 0.55 | 1.52 |
| 4.15 | 0.83 | 1.42 | 1.49 | 0.70 | 0.74 | 0.60 | 0.72 | 0.92 | 0.53 | 1.56 |
| 4.25 | 0.84 | 1.40 | 1.55 | 0.74 | 0.74 | 0.66 | 0.69 | 0.73 | 0.48 | 1.52 |
| 4.35 | 0.85 | 1.40 | 1.64 | 0.76 | 0.79 | 0.64 | 0.71 | 0.70 | 0.47 | 1.65 |
| 4.45 | 0.87 | 1.42 | 1.64 | 0.79 | 0.85 | 0.73 | 0.70 | 0.70 | 0.54 | 1.77 |
| 4.55 | 0.92 | 1.32 | 1.63 | 0.83 | 0.93 | 0.81 | 0.69 | 0.68 | 0.47 | 1.70 |
| 4.65 | 0.97 | 1.25 | 1.59 | 0.87 | 1.02 | 0.88 | 0.75 | 0.79 | 0.50 | 1.87 |
| 4.75 | 1.02 | 1.19 | 1.46 | 0.85 | 1.04 | 0.90 | 0.70 | 0.73 | 0.50 | 1.97 |
| 4.85 | 1.08 | 1.11 | 1.34 | 0.84 | 1.02 | 0.85 | 0.73 | 0.87 | 0.50 | 1.98 |
| 4.95 | 1.12 | 1.00 | 1.23 | 0.85 | 1.09 | 0.93 | 0.73 | 0.92 | 0.52 | 2.04 |
| 5.05 | 1.17 | 0.97 | 1.08 | 0.82 | 1.02 | 0.96 | 0.77 | 0.93 | 0.55 | 2.08 |
| 5.15 | 1.21 | 0.92 | 1.05 | 0.79 | 1.02 | 1.07 | 0.82 | 1.06 | 0.53 | 2.14 |
| 5.25 | 1.22 | 0.91 | 0.98 | 0.80 | 1.06 | 1.07 | 0.80 | 1.10 | 0.57 | 2.13 |
| 5.35 | 1.24 | 0.91 | 0.93 | 0.78 | 1.13 | 1.05 | 0.86 | 1.12 | 0.59 | 2.02 |
| 5.45 | 1.21 | 0.91 | 0.92 | 0.77 | 1.09 | 1.07 | 0.89 | 1.18 | 0.60 | 1.99 |
| 5.55 | 1.20 | 0.92 | 0.94 | 0.80 | 1.09 | 1.12 | 0.86 | 1.17 | 0.69 | 1.90 |
| 5.65 | 1.16 | 0.94 | 0.90 | 0.80 | 1.07 | 1.14 | 0.92 | 1.29 | 0.68 | 1.81 |
| 5.75 | 1.12 | 0.91 | 0.88 | 0.79 | 1.08 | 1.15 | 0.93 | 1.21 | 0.73 | 1.66 |
| 5.85 | 1.09 | 0.93 | 0.92 | 0.78 | 1.14 | 1.18 | 0.93 | 1.22 | 0.75 | 1.55 |
| 5.95 | 1.07 | 0.94 | 0.93 | 0.80 | 1.15 | 1.14 | 0.98 | 1.27 | 0.77 | 1.51 |

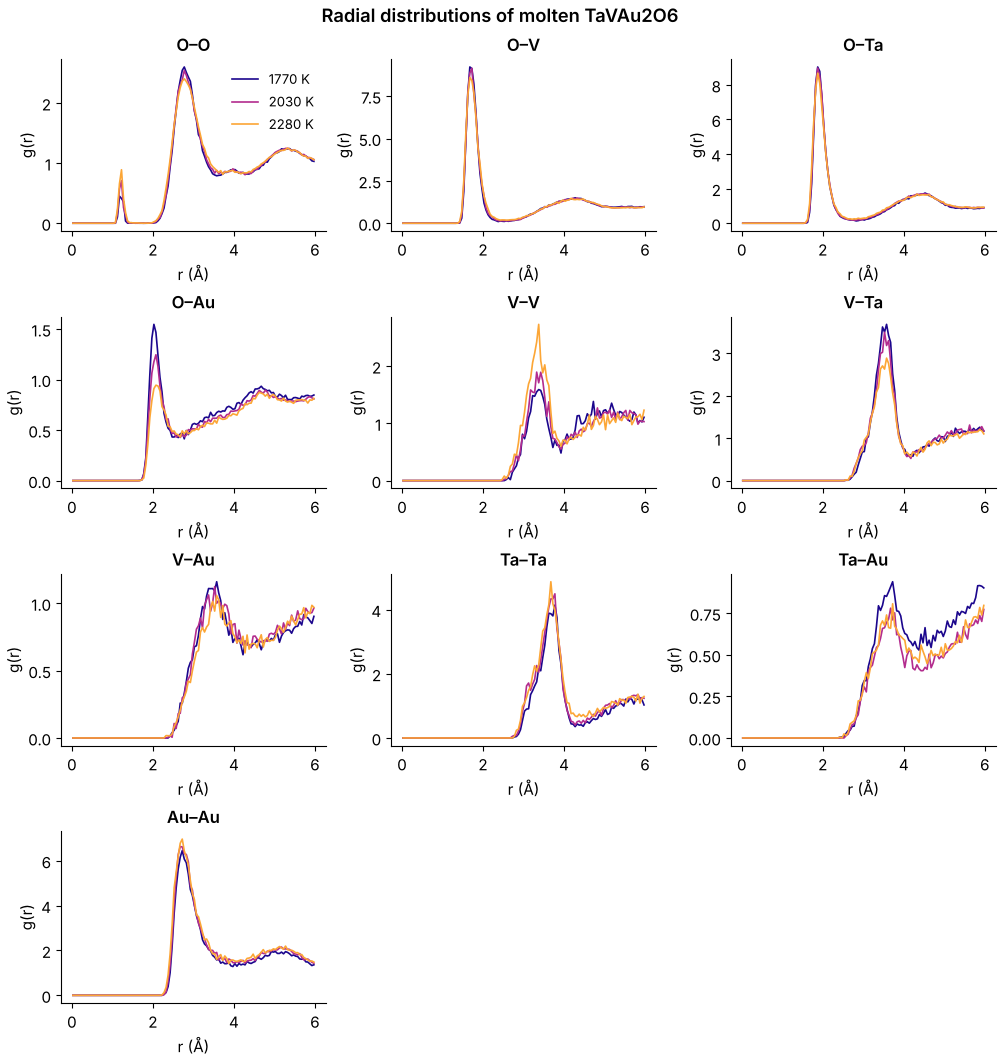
The radial distribution of each pair of elements in molten TaVAu2O6, at 1770, 2030 and 2280 K.

The number of neighbours is the integral of 4πr²ρ g(r) out to the minimum after the first peak, on the finer steps. A peak under 0.8 doesn't count, and a pair is left out unless g(r), smoothed, then falls to under 1 and under 0.6 of the peak within the range gathered.

| T (K) | Pair | Peak (Å) | Height | Minimum (Å) | Of the second round the first | Of the first round the second |
| --- | --- | --- | --- | --- | --- | --- |
| 1770 | O–O | 2.78 | 2.6 | 3.60 | 7.58 | 7.58 |
| 2030 | O–O | 2.78 | 2.5 | 4.30 | 11.47 | 11.47 |
| 2280 | O–O | 2.78 | 2.4 | 4.25 | 11.09 | 11.09 |
| 1770 | O–V | 1.68 | 9.2 | 2.50 | 0.69 | 4.16 |
| 2030 | O–V | 1.73 | 9.1 | 2.55 | 0.70 | 4.20 |
| 2280 | O–V | 1.68 | 8.6 | 2.60 | 0.71 | 4.24 |
| 1770 | O–Ta | 1.88 | 9.0 | 2.85 | 0.89 | 5.36 |
| 2030 | O–Ta | 1.88 | 9.0 | 2.80 | 0.88 | 5.27 |
| 2280 | O–Ta | 1.88 | 8.7 | 2.75 | 0.86 | 5.14 |
| 1770 | O–Au | 2.02 | 1.5 | 2.60 | 0.44 | 1.33 |
| 2030 | O–Au | 2.08 | 1.2 | 2.70 | 0.44 | 1.32 |
| 2280 | O–Au | 2.08 | 0.9 | 2.70 | 0.39 | 1.17 |
| 1770 | V–V | 3.38 | 1.6 | 3.95 | 0.94 | 0.94 |
| 2030 | V–V | 3.33 | 1.9 | 3.95 | 1.05 | 1.05 |
| 2280 | V–V | 3.38 | 2.7 | 3.95 | 1.35 | 1.35 |
| 1770 | V–Ta | 3.58 | 3.7 | 4.20 | 2.15 | 2.15 |
| 2030 | V–Ta | 3.53 | 3.5 | 4.15 | 1.94 | 1.94 |
| 2280 | V–Ta | 3.58 | 2.9 | 4.20 | 1.79 | 1.79 |
| 1770 | Ta–Ta | 3.78 | 4.1 | 4.40 | 2.61 | 2.61 |
| 2030 | Ta–Ta | 3.78 | 4.5 | 4.30 | 2.75 | 2.75 |
| 2280 | Ta–Ta | 3.68 | 4.9 | 4.45 | 3.03 | 3.03 |

The same integral, out to about a covalent bond's length, shows bonds between elements that were given negative nominal charges, which those charges don't allow for. The crystal's are counted for as many atoms. All runs began from one melt, so any beyond the crystal's may have formed while that was made.

| T (K) | Pair | Within (Å) | Bonds in the box |
| --- | --- | --- | --- |
| crystal at rest | O–O | 1.70 | 0.0 |
| 1770 | O–O | 1.70 | 4.8 |
| 2030 | O–O | 1.70 | 6.4 |
| 2280 | O–O | 1.70 | 8.4 |

## Diffusion

The mean squared displacement of O, in Å²:

| Time (ps) | 1770 K | 2030 K | 2280 K |
| --- | --- | --- | --- |
| 0.1 | 0.54 | 0.66 | 0.79 |
| 0.2 | 0.92 | 1.17 | 1.45 |
| 0.3 | 1.21 | 1.57 | 2.00 |
| 0.4 | 1.44 | 1.90 | 2.47 |
| 0.7 | 1.96 | 2.68 | 3.66 |
| 1.2 | 2.64 | 3.79 | 5.38 |
| 1.9 | 3.44 | 5.11 | 7.44 |
| 3.1 | 4.82 | 7.26 | 10.70 |
| 5.0 | 6.86 | 10.34 | 15.66 |
| 7.5 | 9.46 | 14.07 | 21.92 |
| 10.0 | 11.91 | 17.65 | 27.22 |
| 12.5 | 14.37 | 21.51 | 32.49 |
| 15.0 | 16.64 | 25.15 | 37.25 |
| 17.5 | 18.92 | 29.21 | 42.33 |
| 20.0 | 20.63 | 32.99 | 46.89 |

The mean squared displacement of V, in Å²:

| Time (ps) | 1770 K | 2030 K | 2280 K |
| --- | --- | --- | --- |
| 0.1 | 0.24 | 0.29 | 0.34 |
| 0.2 | 0.46 | 0.57 | 0.70 |
| 0.3 | 0.62 | 0.79 | 1.00 |
| 0.4 | 0.76 | 0.98 | 1.26 |
| 0.7 | 1.07 | 1.46 | 1.96 |
| 1.2 | 1.47 | 2.16 | 2.99 |
| 1.9 | 1.92 | 2.99 | 4.29 |
| 3.1 | 2.75 | 4.32 | 6.39 |
| 5.0 | 3.90 | 6.34 | 9.54 |
| 7.5 | 5.52 | 9.04 | 13.30 |
| 10.0 | 7.08 | 11.19 | 16.42 |
| 12.5 | 8.39 | 13.42 | 19.77 |
| 15.0 | 10.07 | 15.37 | 22.98 |
| 17.5 | 11.43 | 17.71 | 26.41 |
| 20.0 | 12.54 | 19.68 | 29.94 |

The mean squared displacement of Ta, in Å²:

| Time (ps) | 1770 K | 2030 K | 2280 K |
| --- | --- | --- | --- |
| 0.1 | 0.14 | 0.16 | 0.19 |
| 0.2 | 0.31 | 0.36 | 0.44 |
| 0.3 | 0.45 | 0.54 | 0.67 |
| 0.4 | 0.56 | 0.69 | 0.87 |
| 0.7 | 0.79 | 1.04 | 1.37 |
| 1.2 | 1.07 | 1.51 | 2.10 |
| 1.9 | 1.38 | 2.09 | 2.98 |
| 3.1 | 1.93 | 3.00 | 4.28 |
| 5.0 | 2.79 | 4.44 | 6.32 |
| 7.5 | 4.02 | 6.32 | 8.86 |
| 10.0 | 5.00 | 7.81 | 11.35 |
| 12.5 | 6.14 | 9.28 | 13.81 |
| 15.0 | 7.21 | 10.74 | 16.83 |
| 17.5 | 8.46 | 12.04 | 19.49 |
| 20.0 | 8.77 | 13.09 | 22.89 |

The mean squared displacement of Au, in Å²:

| Time (ps) | 1770 K | 2030 K | 2280 K |
| --- | --- | --- | --- |
| 0.1 | 0.18 | 0.20 | 0.23 |
| 0.2 | 0.51 | 0.57 | 0.67 |
| 0.3 | 0.85 | 0.97 | 1.16 |
| 0.4 | 1.19 | 1.38 | 1.68 |
| 0.7 | 2.13 | 2.58 | 3.22 |
| 1.2 | 3.51 | 4.45 | 5.71 |
| 1.9 | 5.26 | 6.85 | 8.94 |
| 3.1 | 8.06 | 10.64 | 14.03 |
| 5.0 | 12.31 | 16.22 | 21.36 |
| 7.5 | 17.27 | 23.46 | 30.21 |
| 10.0 | 22.12 | 30.13 | 38.11 |
| 12.5 | 26.91 | 36.67 | 45.42 |
| 15.0 | 30.97 | 43.20 | 52.14 |
| 17.5 | 35.14 | 49.18 | 58.01 |
| 20.0 | 39.28 | 55.00 | 64.77 |

D is a sixth of the slope between a tenth and four tenths of the run, with an error from resampling the atoms. The table has it in 10⁻⁵ cm²/s, which is a tenth of an Å²/ps.

| Element | 1770 K | 2030 K | 2280 K |
| --- | --- | --- | --- |
| O | 1.55 ± 0.10 | 2.52 ± 0.18 | 3.44 ± 0.18 |
| V | 0.97 ± 0.12 | 1.46 ± 0.12 | 2.24 ± 0.22 |
| Ta | 0.69 ± 0.11 | 0.96 ± 0.10 | 1.82 ± 0.20 |
| Au | 2.99 ± 0.27 | 4.31 ± 0.39 | 4.76 ± 0.47 |

No ionic conductivity is given for a run that isn't fluid, or in which 3% of the anions or more are bonded to one another.

## Viscosity

The viscosity is V/kT times the integral of a shear stress's correlation with itself. Five independent shear stresses were followed, each in two halves of the run, and the error is the standard error of those ten. The table has the integral in mPa s against its upper limit.

| Limit (ps) | 1770 K | 2030 K | 2280 K |
| --- | --- | --- | --- |
| 0.2 | 2.30 ± 0.10 | 1.86 ± 0.09 | 1.90 ± 0.14 |
| 0.4 | 3.03 ± 0.17 | 2.40 ± 0.14 | 2.52 ± 0.25 |
| 0.6 | 3.55 ± 0.27 | 2.68 ± 0.21 | 2.92 ± 0.37 |
| 0.8 | 4.02 ± 0.37 | 3.00 ± 0.24 | 3.21 ± 0.45 |
| 1.0 | 4.41 ± 0.49 | 3.09 ± 0.29 | 3.49 ± 0.57 |
| 1.2 | 4.66 ± 0.58 | 3.28 ± 0.34 | 3.57 ± 0.68 |
| 1.4 | 4.90 ± 0.66 | 3.34 ± 0.38 | 3.77 ± 0.73 |
| 1.6 | 5.20 ± 0.72 | 3.49 ± 0.45 | 3.91 ± 0.85 |
| 1.8 | 5.54 ± 0.81 | 3.68 ± 0.52 | 4.12 ± 0.95 |
| 2.0 | 5.74 ± 0.92 | 3.78 ± 0.58 | 4.23 ± 1.04 |
| 2.2 | 6.00 ± 1.02 | 3.80 ± 0.61 | 4.44 ± 1.16 |
| 2.4 | 6.34 ± 1.16 | 3.78 ± 0.68 | 4.61 ± 1.33 |
| 2.6 | 6.58 ± 1.31 | 3.78 ± 0.74 | 4.90 ± 1.46 |
| 2.8 | 6.94 ± 1.43 | 3.77 ± 0.83 | 5.15 ± 1.56 |
| 3.0 | 7.36 ± 1.55 | 3.73 ± 0.91 | 5.45 ± 1.69 |
| 3.2 | 7.62 ± 1.65 | 3.62 ± 0.93 | 5.71 ± 1.87 |
| 3.4 | 7.81 ± 1.74 | 3.75 ± 0.97 | 5.97 ± 2.01 |
| 3.6 | 8.05 ± 1.83 | 3.77 ± 1.04 | 6.15 ± 2.13 |
| 3.8 | 8.28 ± 1.91 | 3.77 ± 1.09 | 6.40 ± 2.27 |
| 4.0 | 8.35 ± 2.04 | 3.82 ± 1.13 | 6.63 ± 2.40 |

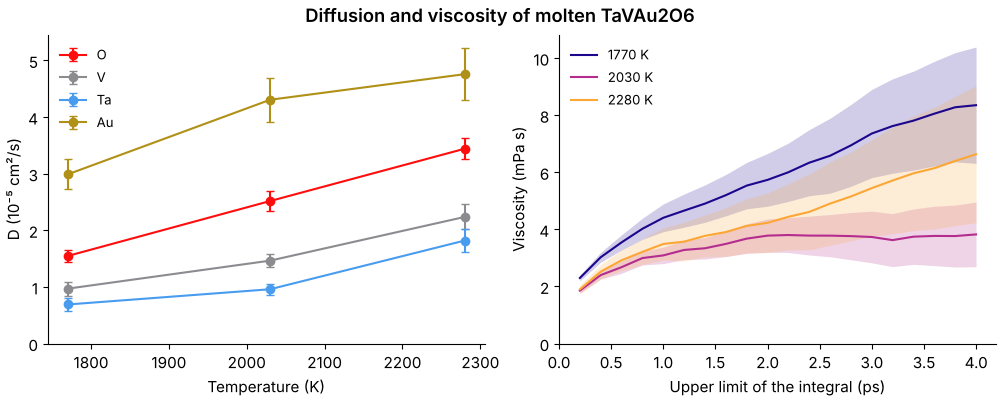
Each element's diffusion coefficient in molten TaVAu2O6 against temperature (left), and the Green–Kubo integral of its shear stress with its standard error (right). Its noise grows with the limit, so a viscosity is read from the first stretch that rises by under 15%, if there is one, and leaves out any later drift.

Noise grows with the limit, so the value taken is the mean over the first stretch, from 0.6, 1, 1.4 or 2 ps to twice that, in which the integral rises by under 15%. Half that stretch's change is added to its error in quadrature. Failing such a stretch the last is used, and gives only a lower limit if the rise is larger than the error. At 1770 K it is over 7.19 ± 2.00 mPa s, from 2 to 4 ps. At 2030 K it is 3.68 ± 0.64 mPa s, from 1.4 to 2.8 ps. At 2280 K it is over 5.42 ± 2.10 mPa s, from 2 to 4 ps.
